# Raman spectrum: La2Cr5O18, polymorph S2

The nominal charges in La2Cr5O18 are La +3, Cr +6 and O -2.

## The Raman tensors

A vibration scatters light if it changes the polarisability. The modes are from r²SCAN+rVV10. Third-order perturbation theory in r²SCAN, in our DFT code, gives how a shift of each atom changes the cell's polarisability. It also gives an estimate of its own error.

It returned these slopes of the polarisability in Å², for a shift of each atom along each axis, and 0.146 Å² as its estimate of any one's error. They were then made to sum to zero over the atoms, and averaged over the symmetry.

| Atom | Shift | xx | yy | zz | yz | xz | xy |
| --- | --- | --- | --- | --- | --- | --- | --- |
| O1 | x | -19.2700 | -8.3306 | -2.4392 | -1.2520 | -5.1795 | -6.5870 |
| O1 | y | -1.2254 | -0.1853 | -0.6466 | -1.5935 | -0.5427 | -4.1049 |
| O1 | z | -3.3490 | -2.3108 | -1.3687 | -1.7201 | -3.9889 | -1.8997 |
| O2 | x | 17.6400 | 8.2564 | 4.2289 | 1.3948 | 4.4545 | 4.6516 |
| O2 | y | 0.7140 | 0.8801 | 0.5834 | 1.7762 | 0.2166 | 4.6503 |
| O2 | z | 1.1095 | 1.7805 | 1.9197 | 1.9165 | 4.5439 | 1.4738 |
| O3 | x | 1.9073 | 1.7715 | 1.1924 | -1.0752 | 1.0401 | 3.9719 |
| O3 | y | 1.5814 | 10.4133 | 5.1207 | 4.8987 | -2.2484 | 0.2497 |
| O3 | z | -0.6064 | 2.9967 | 6.6394 | 7.1096 | -0.6344 | -1.3481 |
| O4 | x | 2.0780 | 3.6108 | 1.9012 | -1.2162 | 3.7492 | -1.6390 |
| O4 | y | -0.9232 | -3.4770 | -4.4995 | 5.6582 | -0.2674 | 1.6575 |
| O4 | z | 3.2413 | 10.2506 | 17.0604 | -6.9808 | 1.4160 | -0.2387 |
| O5 | x | 2.0780 | 3.6108 | 1.9012 | 1.2162 | 3.7492 | 1.6390 |
| O5 | y | 0.9232 | 3.4770 | 4.4995 | 5.6582 | 0.2674 | 1.6575 |
| O5 | z | 3.2413 | 10.2506 | 17.0604 | 6.9808 | 1.4160 | 0.2387 |
| O6 | x | 17.6400 | 8.2564 | 4.2289 | -1.3948 | 4.4545 | -4.6516 |
| O6 | y | -0.7140 | -0.8801 | -0.5834 | 1.7762 | -0.2166 | 4.6503 |
| O6 | z | 1.1095 | 1.7805 | 1.9197 | -1.9165 | 4.5439 | -1.4738 |
| O7 | x | -2.6407 | -3.5888 | -2.4794 | 1.7619 | -4.3987 | 1.9814 |
| O7 | y | 1.2491 | 3.6700 | 6.1402 | -6.6061 | 0.8664 | -1.8406 |
| O7 | z | -2.8275 | -10.0585 | -19.6066 | 8.3695 | -2.2726 | 0.3771 |
| O8 | x | -14.1551 | -2.7125 | -3.5686 | 0.0000 | -0.3566 | 0.0000 |
| O8 | y | 0.0000 | 0.0000 | 0.0000 | 0.6332 | 0.0000 | -3.1636 |
| O8 | z | 0.2002 | -0.0492 | -4.0371 | 0.0000 | -3.4768 | 0.0000 |
| O9 | x | 7.4339 | 6.6653 | 2.4614 | 0.8935 | -4.6132 | -5.3019 |
| O9 | y | -5.5688 | -14.6678 | -4.8487 | -6.6146 | 2.3025 | 5.6212 |
| O9 | z | -3.9554 | -7.6155 | -8.5790 | -6.3523 | 4.2980 | 1.6535 |
| O10 | x | -8.6952 | -6.8521 | -3.1445 | 0.5796 | 5.1108 | -6.2470 |
| O10 | y | -6.2080 | -12.9919 | -4.6926 | 5.3820 | 2.4094 | -6.5442 |
| O10 | z | 4.5799 | 7.8889 | 9.7112 | -6.3677 | -4.8513 | 2.0991 |
| O11 | x | 7.4339 | 6.6653 | 2.4614 | -0.8935 | -4.6132 | 5.3019 |
| O11 | y | 5.5688 | 14.6678 | 4.8487 | -6.6146 | -2.3025 | 5.6212 |
| O11 | z | -3.9554 | -7.6155 | -8.5790 | 6.3523 | 4.2980 | -1.6535 |
| O12 | x | -8.6952 | -6.8521 | -3.1445 | -0.5796 | 5.1108 | 6.2470 |
| O12 | y | 6.2080 | 12.9919 | 4.6926 | 5.3820 | -2.4094 | -6.5442 |
| O12 | z | 4.5799 | 7.8889 | 9.7112 | 6.3677 | -4.8513 | -2.0991 |
| O13 | x | 1.9073 | 1.7715 | 1.1924 | 1.0752 | 1.0401 | -3.9719 |
| O13 | y | -1.5814 | -10.4133 | -5.1207 | 4.8987 | 2.2484 | 0.2497 |
| O13 | z | -0.6064 | 2.9967 | 6.6394 | -7.1096 | -0.6344 | 1.3481 |
| O14 | x | 1.8570 | -1.8272 | 1.2932 | 0.0000 | -0.8082 | 0.0000 |
| O14 | y | 0.0000 | 0.0000 | 0.0000 | 0.8362 | 0.0000 | -2.4387 |
| O14 | z | -0.8574 | 1.8299 | -1.1232 | 0.0000 | 1.0430 | 0.0000 |
| O15 | x | -19.2700 | -8.3306 | -2.4392 | 1.2520 | -5.1795 | 6.5870 |
| O15 | y | 1.2254 | 0.1853 | 0.6466 | -1.5935 | 0.5427 | -4.1049 |
| O15 | z | -3.3490 | -2.3108 | -1.3687 | 1.7201 | -3.9889 | 1.8997 |
| O16 | x | -2.6407 | -3.5888 | -2.4794 | -1.7619 | -4.3987 | -1.9814 |
| O16 | y | -1.2491 | -3.6700 | -6.1402 | -6.6061 | -0.8664 | -1.8406 |
| O16 | z | -2.8275 | -10.0585 | -19.6066 | -8.3695 | -2.2726 | -0.3771 |
| O17 | x | -1.2258 | 1.1842 | -1.9012 | 0.0000 | 0.4207 | 0.0000 |
| O17 | y | 0.0000 | 0.0000 | 0.0000 | -0.2205 | 0.0000 | 1.4887 |
| O17 | z | 1.0028 | -1.8196 | 0.6793 | 0.0000 | -0.8800 | 0.0000 |
| O18 | x | 4.5276 | 4.4669 | -0.3983 | 0.0000 | -2.1268 | 0.0000 |
| O18 | y | 0.0000 | 0.0000 | 0.0000 | -5.7400 | 0.0000 | 4.5680 |
| O18 | z | -1.9381 | -3.8428 | -5.6587 | 0.0000 | -0.0309 | 0.0000 |
| Cr1 | x | 8.0386 | -1.7405 | -3.4897 | -0.3556 | 4.9970 | -5.7696 |
| Cr1 | y | -5.1278 | -4.9540 | -6.2556 | 3.2633 | 1.1743 | -2.1399 |
| Cr1 | z | 2.3581 | -1.2405 | -5.4839 | -7.3154 | -2.2339 | 1.5603 |
| Cr2 | x | -7.3343 | 2.4018 | 3.7896 | 1.1952 | -4.3982 | 5.0804 |
| Cr2 | y | 6.6466 | 4.2153 | 7.7568 | -2.5117 | -1.2779 | 3.0320 |
| Cr2 | z | -3.8208 | 1.2597 | 7.4383 | 8.5144 | 3.8740 | -2.2900 |
| Cr3 | x | 8.0386 | -1.7405 | -3.4897 | 0.3556 | 4.9970 | 5.7696 |
| Cr3 | y | 5.1278 | 4.9540 | 6.2556 | 3.2633 | -1.1743 | -2.1399 |
| Cr3 | z | 2.3581 | -1.2405 | -5.4839 | 7.3154 | -2.2339 | -1.5603 |
| Cr4 | x | -7.3343 | 2.4018 | 3.7896 | -1.1952 | -4.3982 | -5.0804 |
| Cr4 | y | -6.6466 | -4.2153 | -7.7568 | -2.5117 | 1.2779 | 3.0320 |
| Cr4 | z | -3.8208 | 1.2597 | 7.4383 | -8.5144 | 3.8740 | 2.2900 |
| Cr5 | x | 6.4816 | -4.7253 | -2.9266 | 0.0000 | 1.4031 | 0.0000 |
| Cr5 | y | 0.0000 | 0.0000 | 0.0000 | -7.7965 | 0.0000 | 0.2076 |
| Cr5 | z | 5.0717 | -3.2577 | 0.1820 | 0.0000 | 0.8401 | 0.0000 |
| La1 | x | 2.0997 | -0.3869 | 1.7300 | 1.0385 | -0.0281 | 1.2624 |
| La1 | y | 1.9963 | 4.8485 | 6.2055 | 2.4912 | -1.1556 | -0.9121 |
| La1 | z | 1.5308 | 0.6185 | -2.7520 | 0.1994 | 1.1015 | -0.8172 |
| La2 | x | 2.0997 | -0.3869 | 1.7300 | -1.0385 | -0.0281 | -1.2624 |
| La2 | y | -1.9963 | -4.8485 | -6.2055 | 2.4912 | 1.1556 | -0.9121 |
| La2 | z | 1.5308 | 0.6185 | -2.7520 | -0.1994 | 1.1015 | 0.8172 |

Summing over the atoms with a mode's eigenvector, over the roots of the masses, gives its Raman tensor, in Å²/√amu. A degenerate mode has one for each partner.

| cm⁻¹ | Symmetry | xx | yy | zz | yz | xz | xy |
| --- | --- | --- | --- | --- | --- | --- | --- |
| 41.1 | A″ | 0.000 | 0.000 | 0.000 | -0.419 | 0.000 | 0.154 |
| 43.4 | A″ | 0.000 | 0.000 | 0.000 | 0.046 | 0.000 | 0.051 |
| 61.6 | A′ | 0.267 | 0.181 | -0.340 | 0.000 | -0.013 | 0.000 |
| 75.6 | A′ | -0.502 | -0.329 | 0.110 | 0.000 | 0.066 | 0.000 |
| 84.1 | A′ | -0.121 | -0.109 | 0.011 | 0.000 | 0.043 | 0.000 |
| 86.8 | A″ | 0.000 | 0.000 | 0.000 | 0.222 | 0.000 | -0.026 |
| 91.8 | A′ | 0.284 | 0.099 | -0.237 | 0.000 | -0.075 | 0.000 |
| 98.2 | A″ | 0.000 | 0.000 | 0.000 | -0.063 | 0.000 | -0.357 |
| 102.1 | A′ | -0.028 | 0.394 | 0.088 | 0.000 | 0.250 | 0.000 |
| 103.0 | A″ | 0.000 | 0.000 | 0.000 | 0.369 | 0.000 | -0.195 |
| 112.2 | A″ | 0.000 | 0.000 | 0.000 | -0.267 | 0.000 | -0.539 |
| 121.9 | A′ | -0.050 | -0.184 | 0.123 | 0.000 | -0.002 | 0.000 |
| 126.8 | A″ | 0.000 | 0.000 | 0.000 | -0.597 | 0.000 | 0.241 |
| 131.0 | A″ | 0.000 | 0.000 | 0.000 | 0.055 | 0.000 | 0.085 |
| 136.7 | A′ | -0.065 | 0.282 | -0.261 | 0.000 | 0.154 | 0.000 |
| 138.2 | A″ | 0.000 | 0.000 | 0.000 | -0.257 | 0.000 | 0.194 |
| 140.7 | A′ | 0.415 | -0.098 | -0.444 | 0.000 | -0.016 | 0.000 |
| 143.1 | A′ | -0.323 | 0.089 | -0.620 | 0.000 | 0.067 | 0.000 |
| 149.1 | A″ | 0.000 | 0.000 | 0.000 | 0.170 | 0.000 | 0.040 |
| 160.3 | A′ | 0.554 | -0.123 | -1.228 | 0.000 | 0.213 | 0.000 |
| 163.0 | A′ | -0.115 | 0.052 | 0.066 | 0.000 | -0.146 | 0.000 |
| 165.5 | A″ | 0.000 | 0.000 | 0.000 | 0.085 | 0.000 | -0.293 |
| 175.7 | A′ | 0.248 | 0.176 | -0.862 | 0.000 | -0.032 | 0.000 |
| 190.8 | A′ | 0.345 | 0.327 | 0.481 | 0.000 | -0.265 | 0.000 |
| 191.3 | A″ | 0.000 | 0.000 | 0.000 | 0.235 | 0.000 | -1.070 |
| 208.2 | A′ | -0.010 | 0.040 | 0.004 | 0.000 | -0.560 | 0.000 |
| 235.3 | A″ | 0.000 | 0.000 | 0.000 | -0.334 | 0.000 | -1.104 |
| 241.5 | A′ | 0.391 | -0.920 | -0.030 | 0.000 | -0.268 | 0.000 |
| 245.7 | A″ | 0.000 | 0.000 | 0.000 | 0.680 | 0.000 | 2.037 |
| 246.9 | A′ | 0.575 | -2.574 | -0.031 | 0.000 | -0.399 | 0.000 |
| 252.3 | A″ | 0.000 | 0.000 | 0.000 | 0.592 | 0.000 | 0.224 |
| 269.6 | A″ | 0.000 | 0.000 | 0.000 | -2.616 | 0.000 | 0.062 |
| 294.8 | A″ | 0.000 | 0.000 | 0.000 | 0.378 | 0.000 | -0.168 |
| 329.9 | A′ | -0.177 | -1.218 | 0.602 | 0.000 | 0.441 | 0.000 |
| 346.5 | A′ | -0.140 | 0.508 | -0.265 | 0.000 | -0.396 | 0.000 |
| 350.8 | A′ | 0.742 | 0.278 | -1.014 | 0.000 | 0.427 | 0.000 |
| 358.1 | A′ | -0.217 | -0.020 | 0.461 | 0.000 | -0.389 | 0.000 |
| 369.4 | A′ | -0.186 | 1.030 | 0.287 | 0.000 | 2.408 | 0.000 |
| 370.5 | A″ | 0.000 | 0.000 | 0.000 | 0.497 | 0.000 | 0.196 |
| 373.1 | A″ | 0.000 | 0.000 | 0.000 | -0.595 | 0.000 | 1.053 |
| 377.8 | A′ | 0.261 | 0.375 | -0.518 | 0.000 | -0.532 | 0.000 |
| 378.5 | A″ | 0.000 | 0.000 | 0.000 | -0.448 | 0.000 | -0.849 |
| 380.1 | A″ | 0.000 | 0.000 | 0.000 | -0.403 | 0.000 | 0.750 |
| 380.9 | A″ | 0.000 | 0.000 | 0.000 | 1.598 | 0.000 | 0.443 |
| 381.8 | A′ | 0.117 | -0.834 | -0.108 | 0.000 | 0.491 | 0.000 |
| 390.2 | A′ | -1.876 | -0.833 | 1.872 | 0.000 | 1.277 | 0.000 |
| 393.7 | A″ | 0.000 | 0.000 | 0.000 | 0.649 | 0.000 | 2.066 |
| 397.0 | A″ | 0.000 | 0.000 | 0.000 | 0.465 | 0.000 | 0.390 |
| 400.0 | A′ | 1.040 | 0.344 | -0.278 | 0.000 | -0.676 | 0.000 |
| 401.0 | A′ | 1.156 | 0.209 | -1.131 | 0.000 | 1.564 | 0.000 |
| 406.6 | A′ | -1.423 | 0.036 | 1.805 | 0.000 | -0.568 | 0.000 |
| 437.0 | A″ | 0.000 | 0.000 | 0.000 | 2.143 | 0.000 | -0.976 |
| 575.9 | A′ | -0.814 | -0.753 | -0.819 | 0.000 | -0.027 | 0.000 |
| 592.4 | A′ | 1.707 | 0.880 | 1.284 | 0.000 | -0.129 | 0.000 |
| 804.8 | A″ | 0.000 | 0.000 | 0.000 | 0.400 | 0.000 | -0.700 |
| 807.0 | A′ | 0.628 | 0.449 | 0.589 | 0.000 | -0.254 | 0.000 |
| 839.7 | A″ | 0.000 | 0.000 | 0.000 | -0.563 | 0.000 | 0.302 |
| 883.6 | A′ | 0.726 | 3.308 | 2.134 | 0.000 | -0.525 | 0.000 |
| 886.7 | A″ | 0.000 | 0.000 | 0.000 | -2.591 | 0.000 | -0.166 |
| 942.4 | A″ | 0.000 | 0.000 | 0.000 | 1.308 | 0.000 | 1.400 |
| 947.8 | A″ | 0.000 | 0.000 | 0.000 | -0.992 | 0.000 | -3.075 |
| 953.0 | A′ | -0.393 | -0.718 | -4.413 | 0.000 | -3.040 | 0.000 |
| 959.4 | A″ | 0.000 | 0.000 | 0.000 | -3.415 | 0.000 | -0.625 |
| 960.5 | A′ | -0.588 | 0.591 | 3.063 | 0.000 | 1.113 | 0.000 |
| 966.8 | A′ | 5.263 | 0.814 | -1.277 | 0.000 | 1.732 | 0.000 |
| 974.1 | A″ | 0.000 | 0.000 | 0.000 | -3.436 | 0.000 | 1.960 |
| 977.6 | A″ | 0.000 | 0.000 | 0.000 | -3.474 | 0.000 | 3.177 |
| 981.7 | A′ | -2.019 | 3.518 | 4.851 | 0.000 | -2.438 | 0.000 |
| 1001.3 | A′ | 1.230 | -0.589 | 0.490 | 0.000 | 0.498 | 0.000 |
| 1009.1 | A′ | 9.767 | 10.131 | 8.410 | 0.000 | -0.251 | 0.000 |
| 1046.4 | A″ | 0.000 | 0.000 | 0.000 | 1.262 | 0.000 | 0.192 |
| 1051.2 | A′ | 1.211 | -2.116 | -1.368 | 0.000 | 0.391 | 0.000 |

## The lines of a powder

A powder sees only a tensor's mean a and its anisotropy γ, summed in squares over any partners. The activity, here for each primitive cell, is 45a² + 7γ², and the depolarisation ratio is 3γ²/(45a² + 4γ²), which is 0.75 unless the mode keeps the whole symmetry. For the strongest line, at 1009 cm⁻¹ (A′), a² = 89.0366 and γ² = 2.6575 Å⁴/amu, so 45a² + 7γ² = 4025.25. A line's area is the activity times (ν₀ − ν)⁴ (n + 1)/ν, where ν₀ is the laser's 18,797 cm⁻¹ and n is the mode's occupation, here 0.008 at 300 K. These modes include polar ones. Light that is sent straight back makes a wave along its own path, whose field mixes those modes and moves some of their scattering to other frequencies. So the waves were found for 300 directions, and each one's scattering was shared among the modes that it is made of, with a weight of 1/(1 + (Δ/15 cm⁻¹)⁴) for its distance Δ from each. That usually lowers a polar line's activity, and mixing can raise it. The depolarisation ratios are those of the plain tensors. For this line the activity that is seen becomes 3819.70. As the share of the light that is sent straight back, this line's is 591 × 10⁻⁹ per cm and steradian.

| cm⁻¹ | Symmetry | a² | γ² | Activity (Å⁴/amu) | Activity seen | Depolarisation | Area (strongest = 100) | Kinetic energy and motion |
| --- | --- | --- | --- | --- | --- | --- | --- | --- |
| 41.1 | A″ | 0 | 0.596 | 4.17 | 4.18 | 0.75 | 18.5 | O 65%, Cr 29%; turns Cr₂O₇ groups |
| 43.4 | A″ | 0 | 0.0143 | 0.100 | 0.0999 | 0.75 | 0.4 | O 73%, Cr 26%; turns Cr₂O₇ groups |
| 61.6 | A′ | 0.0013 | 0.324 | 2.33 | 2.33 | 0.72 | 4.8 | O 67%, Cr 30%; shifts Cr₂O₇ groups |
| 75.6 | A′ | 0.0577 | 0.312 | 4.78 | 5.13 | 0.24 | 7.2 | O 81% |
| 84.1 | A′ | 0.0053 | 0.0216 | 0.391 | 0.258 | 0.20 | 0.3 | O 57%, Cr 32% |
| 86.8 | A″ | 0 | 0.150 | 1.05 | 1.10 | 0.75 | 1.2 | La 57%, O 29% |
| 91.8 | A′ | 0.0024 | 0.227 | 1.69 | 1.44 | 0.67 | 1.4 | O 62%, La 19%, Cr 19% |
| 98.2 | A″ | 0 | 0.394 | 2.75 | 2.62 | 0.75 | 2.3 | O 44%, La 38%, Cr 19% |
| 102.1 | A′ | 0.0229 | 0.330 | 3.34 | 3.37 | 0.42 | 2.7 | O 73%, Cr 22% |
| 103.0 | A″ | 0 | 0.524 | 3.67 | 3.66 | 0.75 | 2.9 | O 64%, Cr 34% |
| 112.2 | A″ | 0 | 1.09 | 7.60 | 7.61 | 0.75 | 5.2 | O 59%, La 22%, Cr 19% |
| 121.9 | A′ | 0.0014 | 0.0709 | 0.557 | 0.555 | 0.62 | 0.3 | O 43%, La 34%, Cr 23% |
| 126.8 | A″ | 0 | 1.24 | 8.70 | 7.03 | 0.75 | 3.9 | O 62%, La 24% |
| 131.0 | A″ | 0 | 0.0309 | 0.216 | 0.594 | 0.75 | 0.3 | O 69%, Cr 18% |
| 136.7 | A′ | 0.0002 | 0.297 | 2.09 | 2.34 | 0.74 | 1.1 | O 51%, La 30%, Cr 18% |
| 138.2 | A″ | 0 | 0.311 | 2.17 | 2.48 | 0.75 | 1.2 | O 71%, La 17% |
| 140.7 | A′ | 0.0018 | 0.561 | 4.01 | 4.54 | 0.72 | 2.1 | O 72%, La 16% |
| 143.1 | A′ | 0.0809 | 0.394 | 6.40 | 5.03 | 0.23 | 2.2 | O 57%, Cr 33%; shifts Cr₂O₇ groups |
| 149.1 | A″ | 0 | 0.0913 | 0.639 | 0.827 | 0.75 | 0.3 | O 42%, La 42%, Cr 17% |
| 160.3 | A′ | 0.0706 | 2.56 | 21.1 | 17.1 | 0.57 | 6.3 | O 71%, La 17% |
| 163.0 | A′ | 0 | 0.0940 | 0.658 | 2.57 | 0.75 | 0.9 | O 63%, La 28% |
| 165.5 | A″ | 0 | 0.280 | 1.96 | 3.35 | 0.75 | 1.2 | O 60%, Cr 27% |
| 175.7 | A′ | 0.0213 | 1.16 | 9.08 | 9.75 | 0.62 | 3.1 | O 61%, La 26% |
| 190.8 | A′ | 0.148 | 0.232 | 8.27 | 9.83 | 0.09 | 2.7 | O 74% |
| 191.3 | A″ | 0 | 3.60 | 25.2 | 16.7 | 0.75 | 4.6 | O 60%, Cr 25% |
| 208.2 | A′ | 0.0001 | 0.941 | 6.59 | 6.28 | 0.75 | 1.5 | O 86% |
| 235.3 | A″ | 0 | 3.99 | 27.9 | 29.9 | 0.75 | 5.8 | O 88%; bends Cr₂O₇ groups |
| 241.5 | A′ | 0.0348 | 1.56 | 12.5 | 23.2 | 0.60 | 4.4 | O 85%; bends Cr₂O₇ groups |
| 245.7 | A″ | 0 | 13.8 | 96.9 | 102 | 0.75 | 18.7 | O 84%; bends Cr₂O₇ groups |
| 246.9 | A′ | 0.458 | 8.85 | 82.6 | 57.5 | 0.47 | 10.4 | O 77%, Cr 20%; bends Cr₂O₇ groups |
| 252.3 | A″ | 0 | 1.20 | 8.42 | 13.3 | 0.75 | 2.3 | O 81%; stretches La–O |
| 269.6 | A″ | 0 | 20.5 | 144 | 139 | 0.75 | 21.9 | O 79%, Cr 19%; bends Cr₂O₇ groups |
| 294.8 | A″ | 0 | 0.514 | 3.60 | 3.49 | 0.75 | 0.5 | O 74%, Cr 25%; bends Cr₂O₇ groups |
| 329.9 | A′ | 0.0698 | 3.08 | 24.7 | 24.9 | 0.60 | 2.9 | O 94%; bends CrO₄ groups |
| 346.5 | A′ | 0.0012 | 0.988 | 6.97 | 6.89 | 0.74 | 0.7 | O 90%; bends Cr₂O₇ groups |
| 350.8 | A′ | 0 | 3.03 | 21.2 | 21.5 | 0.75 | 2.3 | O 90%; bends Cr₂O₇ groups |
| 358.1 | A′ | 0.0056 | 0.819 | 5.99 | 5.89 | 0.70 | 0.6 | O 90%; bends Cr₂O₇ groups |
| 369.4 | A′ | 0.142 | 18.5 | 136 | 134 | 0.69 | 13.2 | O 94%; bends Cr₂O₇ groups |
| 370.5 | A″ | 0 | 0.858 | 6.01 | 12.2 | 0.75 | 1.2 | O 74%, Cr 26%; bends Cr₂O₇ groups |
| 373.1 | A″ | 0 | 4.39 | 30.7 | 26.4 | 0.75 | 2.6 | O 87%; bends Cr₂O₇ groups |
| 377.8 | A′ | 0.0016 | 1.56 | 11.0 | 12.8 | 0.74 | 1.2 | O 86%; bends Cr₂O₇ groups |
| 378.5 | A″ | 0 | 2.77 | 19.4 | 18.5 | 0.75 | 1.8 | O 84%, Cr 16%; bends Cr₂O₇ groups |
| 380.1 | A″ | 0 | 2.17 | 15.2 | 14.6 | 0.75 | 1.4 | O 89%; bends Cr₂O₇ groups |
| 380.9 | A″ | 0 | 8.25 | 57.7 | 57.9 | 0.75 | 5.5 | O 87%; bends Cr₂O₇ groups |
| 381.8 | A′ | 0.0755 | 1.46 | 13.6 | 13.4 | 0.47 | 1.3 | O 83%, Cr 17%; bends CrO₄ groups |
| 390.2 | A′ | 0.0777 | 16.1 | 116 | 119 | 0.71 | 10.8 | O 87%; bends Cr₂O₇ groups |
| 393.7 | A″ | 0 | 14.1 | 98.5 | 95.6 | 0.75 | 8.6 | O 89%; bends Cr₂O₇ groups |
| 397.0 | A″ | 0 | 1.10 | 7.73 | 11.1 | 0.75 | 1.0 | O 86%; bends Cr₂O₇ groups |
| 400.0 | A′ | 0.136 | 2.67 | 24.8 | 29.6 | 0.48 | 2.6 | O 82%, Cr 18%; bends CrO₄ groups |
| 401.0 | A′ | 0.0060 | 11.3 | 79.4 | 84.1 | 0.75 | 7.4 | O 84%, Cr 16%; bends Cr₂O₇ groups |
| 406.6 | A′ | 0.0194 | 8.81 | 62.5 | 47.9 | 0.73 | 4.1 | O 86%; bends Cr₂O₇ groups |
| 437.0 | A″ | 0 | 16.6 | 116 | 118 | 0.75 | 9.1 | O 88%; bends CrO₄ groups |
| 575.9 | A′ | 0.633 | 0.0063 | 28.5 | 29.4 | 0.00 | 1.6 | O 51%, Cr 49%; stretches Cr–O symmetrically |
| 592.4 | A′ | 1.67 | 0.563 | 78.9 | 78.0 | 0.02 | 4.0 | O 56%, Cr 44%; stretches Cr–O symmetrically |
| 804.8 | A″ | 0 | 1.95 | 13.6 | 7.58 | 0.75 | 0.3 | O 76%, Cr 24%; stretches Cr–O out of phase |
| 807.0 | A′ | 0.308 | 0.220 | 15.4 | 13.5 | 0.04 | 0.5 | O 69%, Cr 31%; stretches Cr–O out of phase |
| 839.7 | A″ | 0 | 1.22 | 8.57 | 10.1 | 0.75 | 0.3 | O 74%, Cr 26%; stretches Cr–O out of phase |
| 883.6 | A′ | 4.23 | 5.84 | 231 | 225 | 0.08 | 7.0 | O 91%; stretches Cr–O |
| 886.7 | A″ | 0 | 20.2 | 142 | 122 | 0.75 | 3.7 | O 63%, Cr 37%; stretches Cr–O out of phase |
| 942.4 | A″ | 0 | 11.0 | 77.1 | 75.6 | 0.75 | 2.2 | O 73%, Cr 27%; stretches Cr–O out of phase |
| 947.8 | A″ | 0 | 31.3 | 219 | 237 | 0.75 | 6.7 | O 68%, Cr 32%; stretches Cr–O out of phase |
| 953.0 | A′ | 3.39 | 42.7 | 451 | 436 | 0.40 | 12.3 | O 67%, Cr 33%; stretches Cr–O out of phase |
| 959.4 | A″ | 0 | 36.2 | 253 | 296 | 0.75 | 8.3 | O 85%, Cr 15%; stretches Cr–O |
| 960.5 | A′ | 1.04 | 14.1 | 146 | 158 | 0.41 | 4.4 | O 67%, Cr 33%; stretches Cr–O out of phase |
| 966.8 | A′ | 2.56 | 42.5 | 413 | 327 | 0.45 | 9.0 | O 72%, Cr 28%; stretches Cr–O |
| 974.1 | A″ | 0 | 47.0 | 329 | 340 | 0.75 | 9.3 | O 83%, Cr 17%; stretches Cr–O |
| 977.6 | A″ | 0 | 66.5 | 466 | 507 | 0.75 | 13.8 | O 86%; stretches Cr–O |
| 981.7 | A′ | 4.48 | 57.7 | 605 | 363 | 0.40 | 9.8 | O 68%, Cr 32%; stretches Cr–O out of phase |
| 1001.3 | A′ | 0.142 | 3.26 | 29.2 | 253 | 0.50 | 6.7 | O 82%, Cr 18%; stretches Cr–O |
| 1009.1 | A′ | 89.0 | 2.66 | 4025 | 3820 | 0.00 | 100.0 | O 86%; stretches Cr–O |
| 1046.4 | A″ | 0 | 4.89 | 34.2 | 29.1 | 0.75 | 0.7 | O 70%, Cr 30%; stretches Cr–O out of phase |
| 1051.2 | A′ | 0.574 | 9.60 | 93.0 | 59.5 | 0.45 | 1.5 | O 73%, Cr 27%; stretches Cr–O out of phase |

The Raman tensors are static ones, which hold for a laser well below the crystal's electronic transitions. On its k-mesh, r²SCAN+rVV10 gives a gap of 2.56 eV and a smallest direct gap of 2.60 eV. The r²SCAN run for the field gives a gap of 2.53 eV on its own mesh. HSE06 gives 3.68 eV, on the mesh of its run in a field. The laser's 2.33 eV is 0.20 eV below the smallest calculated gap, where the approach to resonance can already strengthen some lines more than others.

These gaps are only a guide to where absorption starts, since semilocal functionals tend to make gaps too small, a k-mesh can miss the band edges, and excitons are left out. The modes' frequencies and symmetries don't depend on the laser, but the strengths are those of scattering far from resonance, and a spectrum measured with this laser may have different ones.

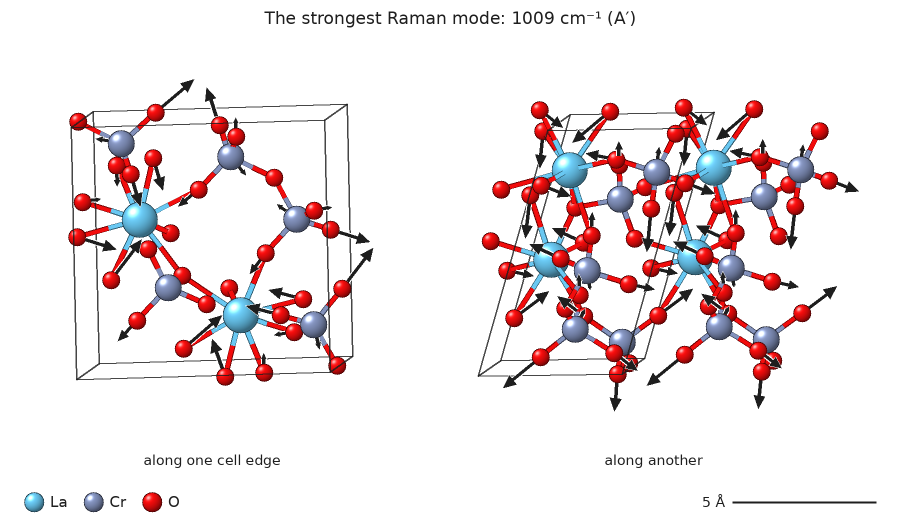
The strongest Raman mode of polymorph S2 of La2Cr5O18, at 1009 cm⁻¹ (A′). Its kinetic energy and motion: O 86%; stretches Cr–O. The arrows give the atoms' displacements, much enlarged and seen along two edges of the cell. Those under 15% of the largest are left out.

With each line a Lorentzian of 6 cm⁻¹, an assumed width, the spectrum's peaks are as follows, in % of the tallest.

| cm⁻¹ | Height |
| --- | --- |
| 41 | 18.7 |
| 62 | 5.6 |
| 76 | 7.8 |
| 87 | 2.8 |
| 92 | 3.1 |
| 102 | 7.1 |
| 112 | 6.2 |
| 127 | 4.9 |
| 141 | 5.2 |
| 160 | 7.6 |
| 176 | 3.9 |
| 191 | 7.6 |
| 208 | 2.2 |
| 236 | 9.2 |
| 246 | 30.4 |
| 270 | 22.4 |
| 294 | 1.1 |
| 330 | 3.3 |
| 351 | 3.4 |
| 370 | 16.7 |
| 380 | 12.7 |
| 391 | 17.1 |
| 400 | 13.5 |
| 437 | 9.3 |
| 576 | 1.7 |
| 592 | 4.1 |
| 806 | 0.7 |
| 840 | 0.5 |
| 884 | 9.0 |
| 953 | 17.2 |
| 960 | 17.4 |
| 967 | 14.9 |
| 978 | 23.3 |
| 1009 | 100.0 |
| 1051 | 2.3 |

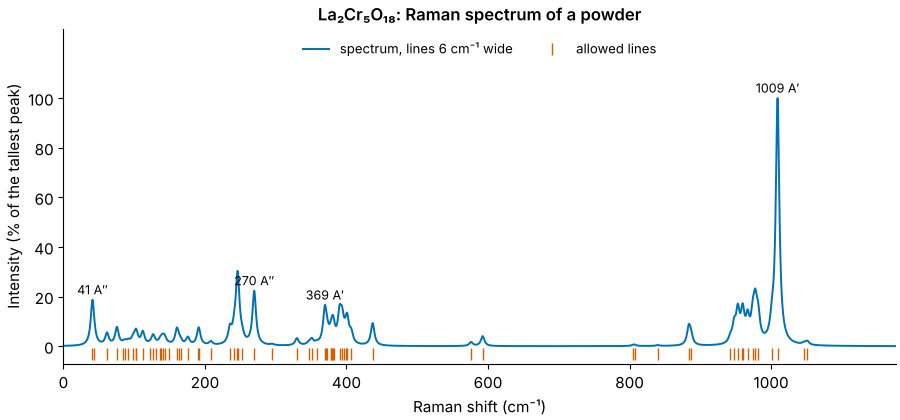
The Stokes Raman spectrum of a powder of polymorph S2 of La2Cr5O18, for a laser at 532 nm and 300 K, with resonance left out, with an assumed width of 6 cm⁻¹. The ticks mark every real line that symmetry allows.

## Error bars

The program's estimate of 0.146 Å² is 1% of the largest slope, 19.6 Å². An area goes as a slope's square, so the strongest lines' areas are within about 2%, and weak lines' less well.

The error bars are numerical, and rounded up. They leave out the functional's own error, which is usually the larger, and all effects of temperature.

```
Our DFT code, r²SCAN, the Raman tensors by third-order perturbation theory: 25 atoms (Cm at rest), 5×3×3 k-points, 500 eV, 8 s on one NVIDIA H100 GPU
```

## Limits

The polarisability is the static one. Widths are assumed, and overtones and longitudinal lines are left out.
